# Bound pairs of defects: Cr2Se2O7, polymorph S1

The nominal charges in Cr2Se2O7 are Cr +3, Se +4 and O -2.

Defects of opposite charge attract, and two antisites that undo each other can sit side by side. So the cheapest neutral exchanges or pairs of vacancies were put in one cell and relaxed, the first on its chosen site and the second on the nearest site of its kind. A vacancy near its own interstitial wasn't tried. Such a pair may heal, but where it doesn't it can be much cheaper than the two apart. Such a cell is neutral, but its dipole still meets its images. That is taken away as for two point charges, of the size that the two have when apart, in the static permittivity, and half of it joins the error bar, taken at their nominal charges if those are larger.

The supercell of 88 atoms, the settings of VASP's r²SCAN+rVV10+U, the formation energy and the crystal's chemical potentials are those of the native point defects. There the perfect cell's energy was −904.0319 eV, and the band edges gave E_v = 3.715 eV and a gap of 2.83 eV.

## The Cr-on-Se antisite with the Se-on-Cr antisite

The two sites are 3.28 Å apart in the perfect crystal. VASP printed this energy after each step of the relaxation, in eV, and then these last iterations.

```
   1 F= -.89775615E+03 E0= -.89775615E+03  d E =-.294242E-56  mag=    -0.0000
   1 F= -.89879227E+03 E0= -.89879227E+03  d E =-.898792E+03  mag=     0.0001
   2 F= -.89902317E+03 E0= -.89902317E+03  d E =-.899023E+03  mag=     0.0000
   3 F= -.89940260E+03 E0= -.89940260E+03  d E =-.899403E+03  mag=    -0.0001
   4 F= -.89955724E+03 E0= -.89955724E+03  d E =-.899557E+03  mag=    -0.0002
   5 F= -.89969982E+03 E0= -.89969982E+03  d E =-.899700E+03  mag=     0.0001
   6 F= -.89972513E+03 E0= -.89972513E+03  d E =-.899725E+03  mag=    -0.0000
   7 F= -.89979221E+03 E0= -.89979221E+03  d E =-.899792E+03  mag=     0.0001
   8 F= -.89980371E+03 E0= -.89980371E+03  d E =-.899804E+03  mag=    -0.0000
   9 F= -.89982772E+03 E0= -.89982772E+03  d E =-.899828E+03  mag=    -0.0000
  10 F= -.89982454E+03 E0= -.89982454E+03  d E =-.899825E+03  mag=     0.0000
  11 F= -.89983749E+03 E0= -.89983749E+03  d E =-.899837E+03  mag=    -0.0000
  12 F= -.89983583E+03 E0= -.89983583E+03  d E =-.899836E+03  mag=     0.0000
  13 F= -.89983968E+03 E0= -.89983968E+03  d E =-.899840E+03  mag=    -0.0000
  14 F= -.89983891E+03 E0= -.89983891E+03  d E =-.899839E+03  mag=    -0.0000
  15 F= -.89984070E+03 E0= -.89984070E+03  d E =-.899841E+03  mag=    -0.0000
   1 F= -.89984015E+03 E0= -.89984015E+03  d E =-.603272E-38  mag=    -0.0000

       N       E                     dE             d eps       ncg     rms          rms(c)
...
DAV:   5    -0.899842069410E+03   -0.55169E-02   -0.66843E-02  2200   0.927E-01    0.532E-01
DAV:   6    -0.899841787794E+03    0.28162E-03   -0.10146E-02  2608   0.320E-01    0.381E-01
DAV:   7    -0.899840886665E+03    0.90113E-03   -0.39932E-03  2248   0.224E-01    0.211E-01
DAV:   8    -0.899840467744E+03    0.41892E-03   -0.10386E-03  1200   0.147E-01    0.147E-01
DAV:   9    -0.899840230764E+03    0.23698E-03   -0.14259E-03  1392   0.141E-01    0.839E-02
DAV:  10    -0.899840153486E+03    0.77278E-04   -0.51005E-04   848   0.121E-01
   1 F= -.89984015E+03 E0= -.89984015E+03  d E =-.603272E-38  mag=    -0.0000

  free  energy   TOTEN  =      -899.84015349 eV
  energy  without entropy=     -899.84015349  energy(sigma->0) =     -899.84015349
```

With the other k-point the same atoms gave this.

```
   1 F= -.89986767E+03 E0= -.89986767E+03  d E =-.420367E-31  mag=     0.0000
```

Among the native defects, the two relaxed states gave these values.

| State | E_defect − E_perfect (eV) | Far atoms' constant (V) | E_corr (eV) | E_f against the pure elements, at E_F = 0 (eV) |
|---|---|---|---|---|
| Cr-on-Se antisite at −1 | 3.703 | −0.068 | 0.194 | −1.86 |
| Se-on-Cr antisite at +1 | 0.712 | 0.061 | 0.201 | 6.67 |

The pair's cell lies −899.8401 − (−904.0319) = 4.192 eV from the perfect one, and its largest force ended at 0.064 eV/Å. The relaxation and the second sampling of k took 42 min of wall time on 16 CPU cores. Far apart the two are cheapest at charges −1 and +1, where they cost (3.703) + (0.194) + (0.712) + (0.201) = 4.811 eV, counting each one's difference and its correction. Two such point charges attract by 0.636 eV among their images and by 0.600 eV alone, so +0.035 eV is added to the pair's cell. Their binding energy is 4.811 − (4.227) = 0.58 ± 0.10 eV, where a positive value means that they attract. The error bar covers the k-points, the corrections and the three relaxations, and leaves out strain between images and the functional. An exchange adds and removes nothing, so the pair costs 4.23 eV under any conditions.

At the undoped crystal's Fermi level at 600 K a lone defect can take another charge. In their lowest charges there, the two cost 4.81 eV when O-rich and 4.58 eV when O-poor, so against those the neutral pair is bound by 0.58 and 0.36 eV. A charged pair wasn't tried, and could bind more.

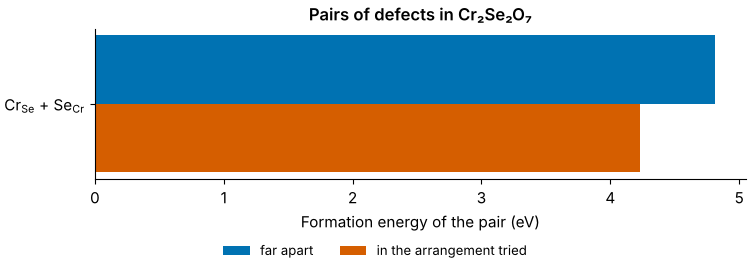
Each neutral pair's formation energy with its two defects far apart, and with the second on the nearest site of its kind to the first one's chosen site, which needn't be the closest pair in the crystal. The difference is their binding energy. A subscript is the site.

One arrangement of each pair was tried: the first defect on its chosen site, and the second on the nearest to that, which needn't be its own best. Another may bind more strongly.
